# Photoelasticity: HgXe2F6, polymorph S1

The nominal charges in HgXe2F6 are Hg +2, Xe +2 and F -1.

The modes are from r²SCAN+rVV10, and the response to a field from r²SCAN, in our DFT code.

A strain changes the refractive indices. The photoelastic tensor p is the slope of the inverse of ε∞ against the strain.

The relaxed cell was strained in each of the six ways, in both senses, with the atoms held at their fractional places. The stress in GPa, positive in tension, and the forces in eV/Å are from r²SCAN+rVV10 on a mesh of 8×8×1 k-points. ε∞ is from r²SCAN on a mesh of 6×6×1. That was only the starting mesh: at a gap of 1.69 eV our DFT code was left to choose the final one, which needn't settle ε∞ itself, and a finer start needn't end on a finer mesh. Shears are engineering strains, and tensors are listed as xx, yy, zz, yz, xz and xy. Our DFT code returned:

```
strain xx +1%
stress 0.5780 0.3282 0.3165 0.0000 0.0000 0.0000
ε∞ 2.558952 2.505511 3.568311 0.000000 -0.000274 0.000000
F1 0.00001 0.00000 -0.00118
F2 0.00002 0.00000 0.00119
F3 0.00003 0.00000 -0.00130
F4 0.00003 0.00000 0.00123
F5 0.00003 0.00000 -0.00126
F6 0.00005 0.00000 0.00138
F7 0.00003 0.00000 -0.00122
F8 0.00003 0.00000 0.00120
F9 0.00002 0.00000 -0.00129
F10 0.00001 0.00000 0.00122
F11 0.00002 0.00000 -0.00129
F12 0.00002 0.00000 0.00133
F13 0.00016 0.00000 -0.00027
F14 -0.00033 0.00000 -0.00207
F15 0.00011 0.00000 -0.00147
F16 0.00002 0.00000 0.00187
F17 0.00005 0.00000 -0.00134
F18 0.00003 0.00000 0.00127
F19 -0.04067 0.00000 0.02491
F20 -0.03757 0.00000 -0.02239
F21 0.06100 0.00000 0.05365
F22 0.04173 0.00000 -0.03100
F23 0.00553 0.00000 -0.01217
F24 -0.06482 0.00000 -0.07575
F25 0.04170 0.00000 0.03101
F26 0.06107 0.00000 -0.05365
F27 -0.03762 0.00000 0.02243
F28 -0.04062 0.00000 -0.02487
F29 0.03811 0.00000 0.02601
F30 0.03814 0.00000 -0.02598
F31 0.00002 0.00000 -0.00184
F32 0.00011 0.00000 0.00155
F33 -0.00034 0.00000 0.00215
F34 0.00016 0.00000 0.00025
F35 -0.06494 0.00000 0.07580
F36 0.00554 0.00000 0.01220
Xe1 -0.00002 0.00000 -0.00002
Xe2 -0.00007 0.00000 -0.00003
Xe3 -0.00381 0.00000 0.00721
Xe4 -0.00002 0.00000 0.00002
Xe5 -0.00003 0.00000 -0.00001
Xe6 -0.00003 0.00000 0.00002
Xe7 -0.00007 0.00000 0.00003
Xe8 -0.00004 0.00000 0.00009
Xe9 -0.00007 0.00000 0.00004
Xe10 -0.00004 0.00000 -0.00008
Xe11 -0.00007 0.00000 0.00000
Xe12 -0.00380 0.00000 -0.00724
Hg1 -0.00410 0.00000 0.00574
Hg2 0.00451 0.00000 -0.02371
Hg3 -0.00410 0.00000 -0.00571
Hg4 0.00017 0.00000 0.00415
Hg5 0.00017 0.00000 -0.00412
Hg6 0.00452 0.00000 0.02371

strain xx -1%
stress -0.6380 -0.3406 -0.3274 0.0000 0.0000 0.0000
ε∞ 2.584910 2.517022 3.609594 0.000000 -0.000261 0.000000
F1 0.00001 0.00000 0.00372
F2 0.00002 0.00000 -0.00369
F3 0.00003 0.00000 0.00358
F4 0.00003 0.00000 -0.00366
F5 0.00002 0.00000 0.00350
F6 0.00006 0.00000 -0.00342
F7 0.00003 0.00000 0.00370
F8 0.00003 0.00000 -0.00369
F9 0.00002 0.00000 0.00357
F10 0.00001 0.00000 -0.00364
F11 0.00002 0.00000 0.00358
F12 0.00002 0.00000 -0.00351
F13 0.00009 0.00000 0.00280
F14 0.00063 0.00000 0.00070
F15 0.00014 0.00000 0.00370
F16 0.00000 0.00000 -0.00392
F17 0.00005 0.00000 0.00350
F18 0.00002 0.00000 -0.00346
F19 0.04218 0.00000 -0.03046
F20 0.03997 0.00000 0.02827
F21 -0.06665 0.00000 -0.05985
F22 -0.04493 0.00000 0.03823
F23 -0.00903 0.00000 0.01620
F24 0.06998 0.00000 0.08022
F25 -0.04487 0.00000 -0.03822
F26 -0.06674 0.00000 0.05987
F27 0.04003 0.00000 -0.02829
F28 0.04213 0.00000 0.03044
F29 -0.04168 0.00000 -0.03212
F30 -0.04174 0.00000 0.03213
F31 0.00000 0.00000 0.00398
F32 0.00014 0.00000 -0.00359
F33 0.00063 0.00000 -0.00059
F34 0.00010 0.00000 -0.00280
F35 0.07010 0.00000 -0.08027
F36 -0.00903 0.00000 -0.01623
Xe1 -0.00002 0.00000 -0.00003
Xe2 -0.00007 0.00000 -0.00003
Xe3 0.00390 0.00000 -0.01054
Xe4 -0.00002 0.00000 0.00001
Xe5 -0.00003 0.00000 -0.00001
Xe6 -0.00003 0.00000 0.00001
Xe7 -0.00027 0.00000 0.00009
Xe8 -0.00006 0.00000 0.00017
Xe9 -0.00007 0.00000 0.00002
Xe10 -0.00006 0.00000 -0.00016
Xe11 -0.00027 0.00000 -0.00007
Xe12 0.00389 0.00000 0.01056
Hg1 0.00532 0.00000 -0.00857
Hg2 -0.00136 0.00000 0.02645
Hg3 0.00530 0.00000 0.00857
Hg4 0.00170 0.00000 -0.00461
Hg5 0.00168 0.00000 0.00461
Hg6 -0.00136 0.00000 -0.02643

strain yy +1%
stress 0.3211 0.4068 0.2664 0.0000 0.0000 0.0000
ε∞ 2.561408 2.490813 3.558287 0.000000 -0.000265 0.000000
F1 0.00001 0.00000 -0.00137
F2 0.00002 0.00000 0.00142
F3 0.00003 0.00000 -0.00142
F4 0.00003 0.00000 0.00141
F5 0.00003 0.00000 -0.00147
F6 0.00005 0.00000 0.00154
F7 0.00003 0.00000 -0.00141
F8 0.00003 0.00000 0.00142
F9 0.00002 0.00000 -0.00142
F10 0.00001 0.00000 0.00137
F11 0.00002 0.00000 -0.00148
F12 0.00002 0.00000 0.00148
F13 0.00031 0.00000 -0.00159
F14 -0.00236 0.00000 0.00297
F15 0.00011 0.00000 -0.00157
F16 -0.00002 0.00000 0.00153
F17 0.00005 0.00000 -0.00154
F18 0.00003 0.00000 0.00147
F19 -0.03864 0.00000 0.01628
F20 -0.03725 0.00000 -0.01576
F21 0.03911 0.00000 0.01548
F22 0.03645 0.00000 -0.01001
F23 0.00763 0.00000 -0.00257
F24 -0.00683 0.00000 -0.03524
F25 0.03645 0.00000 0.01002
F26 0.03911 0.00000 -0.01546
F27 -0.03725 0.00000 0.01574
F28 -0.03863 0.00000 -0.01630
F29 0.03893 0.00000 0.01662
F30 0.03894 0.00000 -0.01660
F31 -0.00002 0.00000 -0.00153
F32 0.00011 0.00000 0.00157
F33 -0.00235 0.00000 -0.00297
F34 0.00031 0.00000 0.00159
F35 -0.00685 0.00000 0.03523
F36 0.00763 0.00000 0.00257
Xe1 -0.00002 0.00000 -0.00002
Xe2 -0.00007 0.00000 -0.00004
Xe3 0.00168 0.00000 -0.01618
Xe4 -0.00002 0.00000 0.00002
Xe5 -0.00003 0.00000 -0.00002
Xe6 -0.00003 0.00000 0.00002
Xe7 -0.00012 0.00000 0.00107
Xe8 -0.00004 0.00000 -0.00001
Xe9 -0.00007 0.00000 0.00004
Xe10 -0.00004 0.00000 0.00001
Xe11 -0.00012 0.00000 -0.00107
Xe12 0.00167 0.00000 0.01618
Hg1 0.00024 0.00000 -0.00677
Hg2 -0.03822 0.00000 -0.00712
Hg3 0.00024 0.00000 0.00677
Hg4 -0.00106 0.00000 -0.00399
Hg5 -0.00106 0.00000 0.00399
Hg6 -0.03823 0.00000 0.00710

strain yy -1%
stress -0.3480 -0.4438 -0.2721 0.0000 0.0000 0.0000
ε∞ 2.582023 2.531702 3.619977 0.000000 -0.000276 0.000000
F1 0.00001 0.00000 0.00399
F2 0.00003 0.00000 -0.00395
F3 0.00003 0.00000 0.00394
F4 0.00003 0.00000 -0.00400
F5 0.00002 0.00000 0.00381
F6 0.00006 0.00000 -0.00379
F7 0.00003 0.00000 0.00400
F8 0.00003 0.00000 -0.00394
F9 0.00002 0.00000 0.00395
F10 0.00001 0.00000 -0.00399
F11 0.00002 0.00000 0.00385
F12 0.00002 0.00000 -0.00385
F13 -0.00008 0.00000 0.00424
F14 0.00283 0.00000 -0.00447
F15 0.00014 0.00000 0.00387
F16 0.00005 0.00000 -0.00377
F17 0.00005 0.00000 0.00379
F18 0.00002 0.00000 -0.00381
F19 0.03820 0.00000 -0.01375
F20 0.03770 0.00000 0.01353
F21 -0.04194 0.00000 -0.01168
F22 -0.03735 0.00000 0.00805
F23 -0.01249 0.00000 0.00806
F24 0.01087 0.00000 0.03698
F25 -0.03735 0.00000 -0.00807
F26 -0.04194 0.00000 0.01166
F27 0.03771 0.00000 -0.01351
F28 0.03819 0.00000 0.01377
F29 -0.04072 0.00000 -0.01439
F30 -0.04073 0.00000 0.01437
F31 0.00004 0.00000 0.00377
F32 0.00014 0.00000 -0.00387
F33 0.00283 0.00000 0.00447
F34 -0.00008 0.00000 -0.00424
F35 0.01089 0.00000 -0.03698
F36 -0.01248 0.00000 -0.00806
Xe1 -0.00002 0.00000 0.00000
Xe2 -0.00007 0.00000 0.00000
Xe3 -0.00159 0.00000 0.01342
Xe4 -0.00002 0.00000 0.00000
Xe5 -0.00003 0.00000 -0.00003
Xe6 -0.00003 0.00000 0.00003
Xe7 -0.00024 0.00000 -0.00097
Xe8 -0.00006 0.00000 0.00025
Xe9 -0.00007 0.00000 0.00000
Xe10 -0.00006 0.00000 -0.00025
Xe11 -0.00024 0.00000 0.00097
Xe12 -0.00159 0.00000 -0.01342
Hg1 0.00079 0.00000 0.00527
Hg2 0.04075 0.00000 0.00674
Hg3 0.00079 0.00000 -0.00527
Hg4 0.00305 0.00000 0.00435
Hg5 0.00305 0.00000 -0.00435
Hg6 0.04075 0.00000 -0.00672

strain zz +1%
stress 0.3068 0.2600 3.1700 0.0000 -0.0007 0.0000
ε∞ 2.570421 2.510252 3.646928 0.000000 -0.000266 0.000000
F1 -0.00007 0.00000 0.30865
F2 0.00010 0.00000 -0.30860
F3 -0.00004 0.00000 0.30847
F4 0.00011 0.00000 -0.30856
F5 -0.00002 0.00000 0.30862
F6 0.00012 0.00000 -0.30841
F7 -0.00006 0.00000 0.30859
F8 0.00012 0.00000 -0.30858
F9 -0.00006 0.00000 0.30848
F10 0.00009 0.00000 -0.30857
F11 -0.00006 0.00000 0.30849
F12 0.00010 0.00000 -0.30843
F13 -0.00154 0.00000 0.31177
F14 0.00581 0.00000 -0.31256
F15 -0.00006 0.00000 0.30814
F16 0.00076 0.00000 -0.30724
F17 -0.00004 0.00000 0.30848
F18 0.00014 0.00000 -0.30859
F19 -0.02363 0.00000 0.02658
F20 -0.02236 0.00000 -0.02685
F21 0.02596 0.00000 0.02286
F22 0.02453 0.00000 -0.03306
F23 0.01494 0.00000 0.26559
F24 -0.10279 0.00000 -0.12802
F25 0.02454 0.00000 0.03310
F26 0.02592 0.00000 -0.02279
F27 -0.02234 0.00000 0.02681
F28 -0.02364 0.00000 -0.02661
F29 0.01968 0.00000 0.02465
F30 0.01966 0.00000 -0.02461
F31 0.00060 0.00000 0.30730
F32 0.00010 0.00000 -0.30803
F33 0.00564 0.00000 0.31267
F34 -0.00138 0.00000 -0.31178
F35 -0.10280 0.00000 0.12789
F36 0.01507 0.00000 -0.26560
Xe1 -0.00002 0.00000 -0.00004
Xe2 -0.00007 0.00000 0.00005
Xe3 0.00357 0.00000 0.02436
Xe4 -0.00002 0.00000 0.00000
Xe5 -0.00003 0.00000 -0.00001
Xe6 -0.00003 0.00000 0.00002
Xe7 0.00002 0.00000 -0.00274
Xe8 -0.00005 0.00000 0.00058
Xe9 -0.00007 0.00000 -0.00007
Xe10 -0.00005 0.00000 -0.00060
Xe11 0.00001 0.00000 0.00274
Xe12 0.00358 0.00000 -0.02434
Hg1 0.00265 0.00000 -0.00553
Hg2 0.04978 0.00000 0.07285
Hg3 0.00264 0.00000 0.00553
Hg4 0.00258 0.00000 -0.00276
Hg5 0.00258 0.00000 0.00275
Hg6 0.04982 0.00000 -0.07282

strain zz -1%
stress -0.3372 -0.2787 -3.4622 0.0000 0.0007 0.0000
ε∞ 2.573967 2.513059 3.533172 0.000000 -0.000219 0.000000
F1 0.00010 0.00000 -0.34131
F2 -0.00007 0.00000 0.34132
F3 0.00011 0.00000 -0.34140
F4 -0.00006 0.00000 0.34136
F5 0.00007 0.00000 -0.34162
F6 -0.00003 0.00000 0.34159
F7 0.00013 0.00000 -0.34133
F8 -0.00007 0.00000 0.34131
F9 0.00012 0.00000 -0.34141
F10 -0.00009 0.00000 0.34137
F11 0.00011 0.00000 -0.34141
F12 -0.00007 0.00000 0.34147
F13 0.00195 0.00000 -0.34479
F14 -0.00613 0.00000 0.34688
F15 0.00033 0.00000 -0.34109
F16 -0.00083 0.00000 0.34029
F17 0.00016 0.00000 -0.34153
F18 -0.00011 0.00000 0.34164
F19 0.02325 0.00000 -0.02710
F20 0.02291 0.00000 0.02789
F21 -0.02878 0.00000 -0.02058
F22 -0.02528 0.00000 0.03470
F23 -0.01855 0.00000 -0.29525
F24 0.11538 0.00000 0.13593
F25 -0.02530 0.00000 -0.03474
F26 -0.02873 0.00000 0.02051
F27 0.02289 0.00000 -0.02785
F28 0.02327 0.00000 0.02715
F29 -0.02105 0.00000 -0.02484
F30 -0.02102 0.00000 0.02480
F31 -0.00065 0.00000 -0.34025
F32 0.00015 0.00000 0.34118
F33 -0.00594 0.00000 -0.34680
F34 0.00176 0.00000 0.34478
F35 0.11538 0.00000 -0.13578
F36 -0.01870 0.00000 0.29526
Xe1 -0.00002 0.00000 -0.00003
Xe2 -0.00007 0.00000 -0.00011
Xe3 -0.00419 0.00000 -0.02985
Xe4 -0.00002 0.00000 -0.00001
Xe5 -0.00003 0.00000 -0.00002
Xe6 -0.00003 0.00000 0.00001
Xe7 -0.00037 0.00000 0.00321
Xe8 -0.00005 0.00000 -0.00042
Xe9 -0.00007 0.00000 0.00010
Xe10 -0.00005 0.00000 0.00042
Xe11 -0.00037 0.00000 -0.00319
Xe12 -0.00420 0.00000 0.02984
Hg1 -0.00209 0.00000 0.00371
Hg2 -0.05542 0.00000 -0.08000
Hg3 -0.00209 0.00000 -0.00371
Hg4 -0.00105 0.00000 0.00297
Hg5 -0.00105 0.00000 -0.00298
Hg6 -0.05545 0.00000 0.07993

strain yz +2%
stress -0.0213 -0.0146 0.0010 0.3289 0.0000 0.0000
ε∞ 2.571538 2.511016 3.586925 -0.005663 -0.000266 0.000004
F1 0.00001 0.00382 0.00345
F2 0.00002 -0.00382 -0.00344
F3 0.00003 0.00382 0.00337
F4 0.00003 -0.00381 -0.00339
F5 0.00002 0.00385 0.00335
F6 0.00005 -0.00383 -0.00326
F7 0.00003 0.00382 0.00342
F8 0.00003 -0.00382 -0.00343
F9 0.00002 0.00383 0.00338
F10 0.00001 -0.00381 -0.00340
F11 0.00002 0.00382 0.00337
F12 0.00002 -0.00382 -0.00333
F13 0.00020 0.00440 0.00350
F14 0.00029 -0.00552 -0.00296
F15 0.00013 0.00376 0.00332
F16 0.00001 -0.00359 -0.00320
F17 0.00005 0.00382 0.00330
F18 0.00002 -0.00385 -0.00333
F19 0.00157 -0.02482 -0.00004
F20 0.00209 0.02792 0.00016
F21 -0.00256 -0.02470 0.00115
F22 -0.00219 0.04313 -0.00039
F23 -0.00290 -0.02140 0.00380
F24 0.00247 -0.00729 0.00024
F25 -0.00219 -0.04313 0.00038
F26 -0.00255 0.02470 -0.00116
F27 0.00209 -0.02791 -0.00016
F28 0.00157 0.02482 0.00004
F29 -0.00287 -0.02131 -0.00024
F30 -0.00287 0.02131 0.00024
F31 0.00001 0.00360 0.00323
F32 0.00013 -0.00376 -0.00325
F33 0.00029 0.00552 0.00302
F34 0.00021 -0.00440 -0.00350
F35 0.00247 0.00731 -0.00024
F36 -0.00290 0.02140 -0.00380
Xe1 -0.00002 0.00000 -0.00003
Xe2 -0.00007 -0.00003 -0.00003
Xe3 0.00018 0.00328 -0.00078
Xe4 -0.00002 -0.00001 0.00002
Xe5 -0.00003 0.00000 -0.00001
Xe6 -0.00003 0.00000 0.00001
Xe7 -0.00020 0.00100 0.00004
Xe8 -0.00005 -0.00019 0.00012
Xe9 -0.00007 0.00003 0.00002
Xe10 -0.00005 0.00019 -0.00013
Xe11 -0.00020 -0.00099 -0.00003
Xe12 0.00018 -0.00328 0.00078
Hg1 0.00051 -0.00394 -0.00088
Hg2 0.00213 -0.00200 0.00106
Hg3 0.00051 0.00394 0.00088
Hg4 0.00111 -0.00466 0.00005
Hg5 0.00111 0.00466 -0.00005
Hg6 0.00213 0.00198 -0.00106

strain yz -2%
stress -0.0213 -0.0146 0.0010 -0.3289 0.0000 0.0000
ε∞ 2.571564 2.511054 3.586934 0.005682 -0.000263 -0.000014
F1 0.00001 -0.00382 0.00345
F2 0.00002 0.00382 -0.00344
F3 0.00003 -0.00382 0.00336
F4 0.00003 0.00381 -0.00340
F5 0.00002 -0.00385 0.00335
F6 0.00005 0.00383 -0.00326
F7 0.00003 -0.00382 0.00342
F8 0.00003 0.00382 -0.00343
F9 0.00002 -0.00383 0.00337
F10 0.00001 0.00381 -0.00341
F11 0.00002 -0.00382 0.00336
F12 0.00002 0.00382 -0.00333
F13 0.00020 -0.00440 0.00348
F14 0.00029 0.00552 -0.00297
F15 0.00013 -0.00376 0.00332
F16 0.00001 0.00359 -0.00321
F17 0.00005 -0.00382 0.00331
F18 0.00002 0.00385 -0.00333
F19 0.00157 0.02482 -0.00003
F20 0.00209 -0.02792 0.00017
F21 -0.00255 0.02470 0.00116
F22 -0.00219 -0.04313 -0.00038
F23 -0.00290 0.02140 0.00379
F24 0.00247 0.00729 0.00024
F25 -0.00219 0.04313 0.00038
F26 -0.00255 -0.02470 -0.00116
F27 0.00209 0.02791 -0.00016
F28 0.00157 -0.02482 0.00004
F29 -0.00287 0.02131 -0.00024
F30 -0.00287 -0.02131 0.00024
F31 0.00001 -0.00360 0.00325
F32 0.00013 0.00376 -0.00325
F33 0.00029 -0.00552 0.00304
F34 0.00021 0.00440 -0.00349
F35 0.00247 -0.00731 -0.00024
F36 -0.00290 -0.02140 -0.00380
Xe1 -0.00002 0.00000 -0.00001
Xe2 -0.00007 0.00003 -0.00001
Xe3 0.00018 -0.00328 -0.00077
Xe4 -0.00002 0.00001 0.00001
Xe5 -0.00003 0.00000 -0.00001
Xe6 -0.00003 0.00000 0.00001
Xe7 -0.00020 -0.00100 0.00008
Xe8 -0.00005 0.00019 0.00014
Xe9 -0.00007 -0.00003 0.00002
Xe10 -0.00005 -0.00019 -0.00011
Xe11 -0.00020 0.00099 -0.00005
Xe12 0.00018 0.00328 0.00077
Hg1 0.00051 0.00394 -0.00086
Hg2 0.00213 0.00200 0.00108
Hg3 0.00051 -0.00394 0.00088
Hg4 0.00111 0.00466 0.00006
Hg5 0.00110 -0.00466 -0.00004
Hg6 0.00213 -0.00198 -0.00106

strain xz +2%
stress -0.0199 -0.0161 -0.0098 0.0000 0.4150 0.0000
ε∞ 2.572050 2.511039 3.587466 0.000000 0.004708 0.000000
F1 0.00095 0.00000 0.00401
F2 -0.00092 0.00000 -0.00249
F3 0.00097 0.00000 0.00392
F4 -0.00090 0.00000 -0.00245
F5 0.00099 0.00000 0.00390
F6 -0.00089 0.00000 -0.00230
F7 0.00097 0.00000 0.00396
F8 -0.00090 0.00000 -0.00245
F9 0.00097 0.00000 0.00392
F10 -0.00092 0.00000 -0.00243
F11 0.00096 0.00000 0.00391
F12 -0.00092 0.00000 -0.00235
F13 0.00179 0.00000 0.00314
F14 -0.00294 0.00000 0.00108
F15 0.00102 0.00000 0.00356
F16 -0.00069 0.00000 -0.00038
F17 0.00099 0.00000 0.00383
F18 -0.00094 0.00000 -0.00235
F19 0.07185 0.00000 -0.06132
F20 -0.05434 0.00000 -0.05566
F21 0.08969 0.00000 0.10250
F22 -0.06782 0.00000 0.06559
F23 0.01355 0.00000 -0.03406
F24 -0.12443 0.00000 -0.14357
F25 0.05280 0.00000 0.05649
F26 -0.10819 0.00000 0.11407
F27 0.06841 0.00000 -0.06301
F28 -0.05819 0.00000 -0.05391
F29 0.05238 0.00000 0.05213
F30 -0.06714 0.00000 0.05927
F31 0.00077 0.00000 0.00568
F32 -0.00077 0.00000 -0.00257
F33 0.00332 0.00000 0.00652
F34 -0.00143 0.00000 -0.00338
F35 0.14750 0.00000 -0.16548
F36 -0.01798 0.00000 -0.04060
Xe1 -0.00002 0.00000 -0.00154
Xe2 -0.00010 0.00000 -0.00155
Xe3 0.01166 0.00000 0.02761
Xe4 -0.00002 0.00000 -0.00151
Xe5 -0.00003 0.00000 -0.00153
Xe6 -0.00003 0.00000 -0.00149
Xe7 0.00067 0.00000 -0.00177
Xe8 -0.00023 0.00000 -0.00128
Xe9 -0.00004 0.00000 -0.00151
Xe10 0.00012 0.00000 -0.00152
Xe11 -0.00110 0.00000 -0.00191
Xe12 -0.01008 0.00000 0.03023
Hg1 0.00278 0.00000 0.00141
Hg2 0.01934 0.00000 0.04255
Hg3 -0.00168 0.00000 0.00361
Hg4 0.00075 0.00000 0.00205
Hg5 0.00056 0.00000 0.00178
Hg6 -0.02212 0.00000 0.04977

strain xz -2%
stress -0.0197 -0.0162 -0.0071 0.0000 -0.4150 0.0000
ε∞ 2.572096 2.510996 3.587796 0.000000 -0.005127 0.000000
F1 -0.00093 0.00000 0.00283
F2 0.00097 0.00000 -0.00433
F3 -0.00091 0.00000 0.00272
F4 0.00097 0.00000 -0.00428
F5 -0.00094 0.00000 0.00271
F6 0.00101 0.00000 -0.00414
F7 -0.00091 0.00000 0.00281
F8 0.00097 0.00000 -0.00435
F9 -0.00092 0.00000 0.00275
F10 0.00095 0.00000 -0.00431
F11 -0.00092 0.00000 0.00274
F12 0.00097 0.00000 -0.00422
F13 -0.00143 0.00000 0.00372
F14 0.00334 0.00000 -0.00678
F15 -0.00077 0.00000 0.00301
F16 0.00078 0.00000 -0.00598
F17 -0.00089 0.00000 0.00269
F18 0.00100 0.00000 -0.00424
F19 -0.05820 0.00000 0.05389
F20 0.06840 0.00000 0.06305
F21 -0.10817 0.00000 -0.11417
F22 0.05281 0.00000 -0.05646
F23 -0.01800 0.00000 0.04092
F24 0.14737 0.00000 0.16550
F25 -0.06780 0.00000 -0.06563
F26 0.08971 0.00000 -0.10242
F27 -0.05435 0.00000 0.05564
F28 0.07183 0.00000 0.06136
F29 -0.06713 0.00000 -0.05931
F30 0.05238 0.00000 -0.05209
F31 -0.00070 0.00000 0.00076
F32 0.00103 0.00000 -0.00385
F33 -0.00293 0.00000 -0.00065
F34 0.00179 0.00000 -0.00347
F35 -0.12454 0.00000 0.14356
F36 0.01355 0.00000 0.03376
Xe1 -0.00002 0.00000 0.00150
Xe2 -0.00005 0.00000 0.00152
Xe3 -0.01006 0.00000 -0.03023
Xe4 -0.00002 0.00000 0.00152
Xe5 -0.00003 0.00000 0.00151
Xe6 -0.00003 0.00000 0.00154
Xe7 -0.00111 0.00000 0.00192
Xe8 0.00012 0.00000 0.00153
Xe9 -0.00010 0.00000 0.00154
Xe10 -0.00023 0.00000 0.00126
Xe11 0.00067 0.00000 0.00177
Xe12 0.01168 0.00000 -0.02762
Hg1 -0.00167 0.00000 -0.00364
Hg2 -0.02203 0.00000 -0.04967
Hg3 0.00277 0.00000 -0.00142
Hg4 0.00057 0.00000 -0.00180
Hg5 0.00075 0.00000 -0.00202
Hg6 0.01941 0.00000 -0.04264

strain xy +2%
stress -0.0117 -0.0139 0.0020 0.0000 0.0000 0.3339
ε∞ 2.571936 2.511413 3.589963 -0.000010 -0.000252 -0.000658
F1 0.00001 0.00000 0.00168
F2 0.00002 0.00000 -0.00163
F3 0.00003 0.00000 0.00153
F4 0.00003 0.00000 -0.00160
F5 0.00002 0.00000 0.00151
F6 0.00005 0.00000 -0.00139
F7 0.00003 0.00000 0.00162
F8 0.00003 0.00000 -0.00164
F9 0.00002 0.00000 0.00153
F10 0.00001 0.00000 -0.00160
F11 0.00002 0.00000 0.00154
F12 0.00002 0.00000 -0.00147
F13 0.00009 0.00058 0.00164
F14 0.00023 -0.00404 -0.00100
F15 0.00012 -0.00003 0.00152
F16 0.00002 -0.00006 -0.00143
F17 0.00005 -0.00001 0.00146
F18 0.00002 0.00001 -0.00148
F19 -0.00137 -0.00080 0.00063
F20 -0.00091 0.00115 -0.00044
F21 -0.00043 0.00678 0.00153
F22 0.00087 -0.00731 -0.00042
F23 -0.00176 0.01141 0.00204
F24 0.00119 0.02737 -0.00007
F25 0.00087 -0.00728 0.00042
F26 -0.00042 0.00676 -0.00153
F27 -0.00090 0.00117 0.00044
F28 -0.00137 -0.00082 -0.00064
F29 0.00040 0.00188 0.00071
F30 0.00040 0.00187 -0.00072
F31 0.00002 -0.00006 0.00148
F32 0.00013 -0.00002 -0.00140
F33 0.00023 -0.00405 0.00110
F34 0.00009 0.00058 -0.00164
F35 0.00119 0.02736 0.00007
F36 -0.00176 0.01140 -0.00204
Xe1 -0.00002 0.00000 -0.00006
Xe2 -0.00007 0.00000 -0.00004
Xe3 0.00030 0.00024 -0.00192
Xe4 -0.00002 0.00000 -0.00001
Xe5 -0.00003 0.00000 -0.00003
Xe6 -0.00003 0.00000 0.00001
Xe7 -0.00018 0.00019 0.00000
Xe8 -0.00005 0.00001 0.00012
Xe9 -0.00007 0.00000 0.00002
Xe10 -0.00005 0.00001 -0.00013
Xe11 -0.00018 0.00019 0.00002
Xe12 0.00030 0.00024 0.00194
Hg1 0.00038 0.00011 -0.00102
Hg2 0.00017 -0.03552 -0.00189
Hg3 0.00037 0.00011 0.00102
Hg4 0.00084 -0.00196 0.00008
Hg5 0.00083 -0.00196 -0.00007
Hg6 0.00017 -0.03552 0.00187

strain xy -2%
stress -0.0117 -0.0138 0.0020 0.0000 0.0000 -0.3339
ε∞ 2.571955 2.511349 3.590393 -0.000035 -0.000285 0.000675
F1 0.00001 0.00000 0.00167
F2 0.00002 0.00000 -0.00163
F3 0.00003 0.00000 0.00153
F4 0.00003 0.00000 -0.00159
F5 0.00002 0.00000 0.00150
F6 0.00005 0.00000 -0.00140
F7 0.00003 0.00000 0.00163
F8 0.00003 0.00000 -0.00164
F9 0.00002 0.00000 0.00153
F10 0.00001 0.00000 -0.00160
F11 0.00002 0.00000 0.00153
F12 0.00002 0.00000 -0.00147
F13 0.00009 -0.00058 0.00164
F14 0.00023 0.00404 -0.00099
F15 0.00012 0.00003 0.00152
F16 0.00002 0.00006 -0.00143
F17 0.00005 0.00001 0.00147
F18 0.00002 -0.00001 -0.00147
F19 -0.00137 0.00080 0.00063
F20 -0.00090 -0.00115 -0.00044
F21 -0.00043 -0.00678 0.00153
F22 0.00087 0.00731 -0.00042
F23 -0.00176 -0.01141 0.00205
F24 0.00119 -0.02737 -0.00007
F25 0.00086 0.00728 0.00042
F26 -0.00043 -0.00676 -0.00153
F27 -0.00090 -0.00117 0.00043
F28 -0.00137 0.00082 -0.00064
F29 0.00040 -0.00188 0.00071
F30 0.00040 -0.00187 -0.00072
F31 0.00002 0.00006 0.00147
F32 0.00013 0.00002 -0.00141
F33 0.00023 0.00405 0.00110
F34 0.00009 -0.00058 -0.00164
F35 0.00119 -0.02736 0.00007
F36 -0.00176 -0.01140 -0.00205
Xe1 -0.00002 0.00000 -0.00004
Xe2 -0.00007 0.00000 -0.00003
Xe3 0.00031 -0.00024 -0.00194
Xe4 -0.00002 0.00000 -0.00001
Xe5 -0.00003 0.00000 -0.00003
Xe6 -0.00003 0.00000 0.00001
Xe7 -0.00018 -0.00019 0.00001
Xe8 -0.00005 -0.00001 0.00013
Xe9 -0.00007 0.00000 0.00002
Xe10 -0.00005 -0.00001 -0.00012
Xe11 -0.00018 -0.00019 0.00003
Xe12 0.00030 -0.00024 0.00196
Hg1 0.00037 -0.00011 -0.00104
Hg2 0.00018 0.03552 -0.00187
Hg3 0.00038 -0.00011 0.00101
Hg4 0.00083 0.00196 0.00006
Hg5 0.00084 0.00196 -0.00009
Hg6 0.00017 0.03552 0.00186
```

For the strain xx, ε∞ xx has the slope (2.558952 − 2.584910)/0.02 = -1.2979. The slope of the inverse is −ε∞⁻¹ (slope) ε∞⁻¹. Here and for the indices, ε∞ is the unstrained one of the permittivity's run, from a mesh of 6×6×1, whose xx, yy, zz, yz, xz and xy are 2.5697, 2.5099, 3.5718, 0.0000, -0.0003, 0.0000. With the light's pairs xx, yy, zz, yz, xz and xy as rows and the strains as columns, and averaged over the symmetry, p with the atoms held is:

```
 0.197   0.156   0.027   0.000   0.000   0.000
 0.091   0.325   0.022   0.000   0.000   0.000
 0.162   0.242  -0.446   0.000   0.000   0.000
 0.000   0.000   0.000   0.032   0.000   0.000
 0.000   0.000   0.000   0.000  -0.027   0.000
 0.000   0.000   0.000   0.000   0.000   0.005
```

The strain's forces shift the atoms by the inverse of the force constants times those forces, and the Raman tensors turn the shifts into a further change of ε∞, 4π/V times their product. That adds:

```
 0.144   0.120   0.231   0.000   0.000   0.000
 0.151   0.103   0.286   0.000   0.000   0.000
 0.071   0.046   0.639   0.000   0.000   0.000
 0.000   0.000   0.000  -0.016   0.000   0.000
 0.000   0.000   0.000   0.000   0.001   0.000
 0.000   0.000   0.000   0.000   0.000  -0.010
```

So the whole tensor is:

```
 0.340   0.276   0.258   0.000   0.000   0.000
 0.242   0.427   0.308   0.000   0.000   0.000
 0.232   0.288   0.194   0.000   0.000   0.000
 0.000   0.000   0.000   0.015   0.000   0.000
 0.000   0.000   0.000   0.000  -0.026   0.000
 0.000   0.000   0.000   0.000   0.000  -0.005
```

The strain zz was repeated from a mesh of 9×9×1, which returned these values of ε∞ for its two senses:

```
2.568525 2.508155 3.647133 0.000000 -0.000287 0.000000
2.572068 2.511064 3.532558 0.000000 -0.000246 0.000000
```

Its largest entry is p₂₂ = 0.427. The entries with the atoms held miss the crystal's symmetry by up to 0.0008, the tests of the frequencies move the ions' part by up to 0.0065, and the Raman tensors' error by up to 0.0012. That repeat moves its column by up to 0.0032. In quadrature, and rounded up, that is ±0.008. The cutoff and the size of the strains weren't tested.

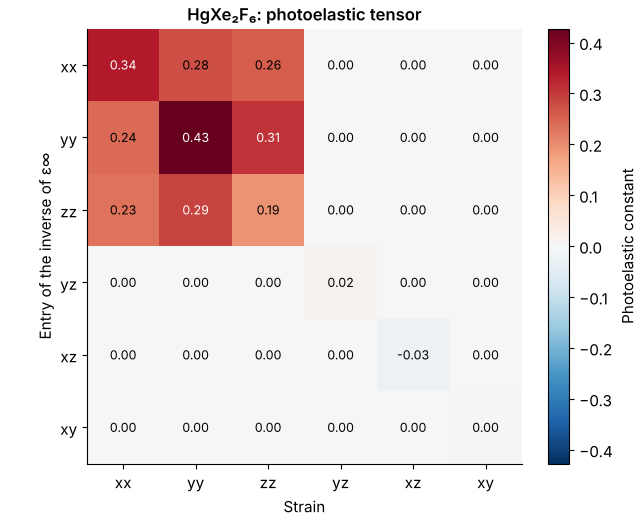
The photoelastic constants of polymorph S1 of HgXe2F6, with the atoms free: the change of each entry of the inverse of ε∞ for each strain.

The same stresses and forces give the elastic constants in GPa, with the atoms free:

```
32.6  12.6  14.8   0.0   0.0   0.0
12.6  20.2  13.4   0.0   0.0   0.0
14.8  13.4  60.9   0.0   0.0   0.0
 0.0   0.0   0.0  15.0   0.0   0.0
 0.0   0.0   0.0   0.0  12.9   0.0
 0.0   0.0   0.0   0.0   0.0  15.8
```

Their inverse gives the strains for a pressure of 1 GPa as -1.3933, -3.7664, -0.4771, 0.0000, -0.0005, 0.0000%. Through p, ε∞ then changes by 0.10803, 0.13191 and 0.19139 along x, y and z, and over 2n that is 0.03369, 0.04163 and 0.05064 in the index for each GPa.

Sound bends light in proportion to n⁶p²/ρv³. The density ρ is 5905 kg/m³, and the speed v of a compression along each axis, taken as √(C/ρ) with that axis's own constant, is 2350, 1849 and 3211 m/s. With the light's polarisation as rows and the sound's direction as columns, the figures in 10⁻¹⁵ s³/kg are:

```
 25.61   34.61    5.76
 12.13   77.31    7.68
 32.12  101.12    8.73
```

That leaves out the coupling to shear waves along an axis of low symmetry.

The error bars are numerical, and rounded up. They leave out the functional's own error, which is usually the larger, and all effects of temperature.

These are this log's own runs. The modes and the unstrained crystal's tensors are from those of the earlier logs, whose wall times name their builds.

```
Our DFT code, r²SCAN+rVV10, the stress and forces of a strained cell: 54 atoms (Pmn2_1 at rest), 8×8×1 k-points, 500 eV, 86 s (median of 12 runs) on one NVIDIA H100 GPU
Our DFT code, r²SCAN, ε∞ of a strained cell: 54 atoms (Pmn2_1 at rest), 6×6×1 k-points, 500 eV, 6.1 min (median of 12 runs) on one NVIDIA H100 GPU; the unmoved cell's ε∞ took 15 s, but in a newer build
Our DFT code, r²SCAN, ε∞ of a strained cell, from a finer mesh: 54 atoms (Pmn2_1 at rest), 9×9×1 k-points, 500 eV, 10.7 min (median of 2 runs) on one NVIDIA H100 GPU
```
